# Polymorphs under pressure: AlAsXeO5, polymorph S16

DFT here is VASP in r²SCAN+rVV10.

The nominal charges in AlAsXeO5 are Al +3, As +5, Xe +2 and O -2.

## The polymorphs of AlAsXeO5 under pressure

Pressure favours the denser polymorph, since its free energy rises at a rate equal to its volume. All are counted from S16, which has the lowest free energy at 300 K among those calculated in DFT, though it need not have the lowest static energy. To first order, one that lies ΔF above it and differs in volume by ΔV overtakes it at P = −ΔF/ΔV, where one GPa times one Å³ is 6.2415 meV. The static energy ΔE gives a second estimate, without vibrations or the orderings' entropy.

No new runs are needed for this. A static energy is that of the polymorph's lowest state, as it was relaxed for the ranking in r²SCAN+rVV10 without a U and with spins started parallel, with no spin–orbit coupling, and a volume is the mean over its states by their shares at 300 K. The free energies are those of the polymorphs' ranking, which adds the learned potential's harmonic vibrations and the orderings' entropy to DFT's energies. A relaxation settles a volume only roughly, so a ΔV within a chosen 0.5%, here 0.104 Å³/atom, is taken to leave the crossing unresolved.

| polymorph | volume (Å³/atom) | ΔV (Å³/atom) | ΔF at 300 K (meV/atom) | static ΔE (meV/atom) | crossing at 300 K (GPa) | static crossing (GPa) |
| --- | --- | --- | --- | --- | --- | --- |
| S16 | 20.762 | 0.000 | 0.00 | 0.00 | — | — |
| S17 | 20.800 | +0.038 | +0.31 | +0.55 | unresolved | unresolved |
| S7 | 20.826 | +0.064 | +0.65 | +0.12 | unresolved | unresolved |
| S6 | 20.992 | +0.230 | +0.74 | +0.14 | none | none |
| S3 | 20.628 | -0.134 | +1.12 | +0.34 | above 1.3 | 0.41 |
| S1 | 19.741 | -1.021 | +1.38 | -1.00 | 0.22 | already lower |
| S2 | 19.765 | -0.997 | +1.47 | -0.89 | 0.24 | already lower |
| S4 | 20.827 | +0.065 | +1.83 | +0.32 | unresolved | unresolved |
| S5 | 20.616 | -0.146 | +2.00 | +0.38 | above 1.3 | 0.42 |
| S8 | 20.062 | -0.700 | +2.05 | +0.18 | 0.47 | 0.04 |
| S111 | 20.545 | -0.217 | +5.81 | +10.71 | above 1.3 | above 1.3 |
| S123 | 20.986 | +0.224 | +6.07 | +13.34 | none | none |
| S147 | 21.793 | +1.031 | +7.33 | +15.90 | none | none |
| S109 | 23.719 | +2.957 | +12.56 | +10.87 | none | none |
| S164 | 25.178 | +4.416 | +13.08 | +21.08 | none | none |

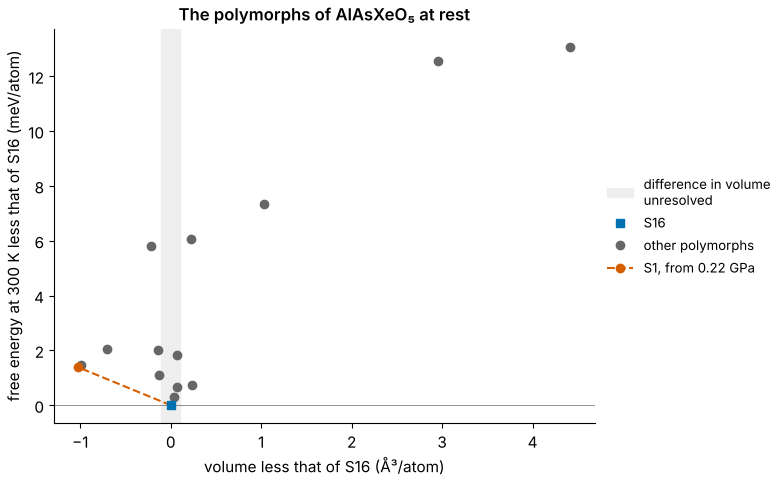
Each polymorph's free energy at 300 K against its static volume, both counted from those of S16. Pressure favours the points to the left. A dashed line leads to each polymorph that takes over, and its steepness is proportional to the pressure at which it does.

First order neglects that two polymorphs may compress differently, so it holds only at a pressure that is small beside the bulk modulus. That of S16, as Reuss's bound from its elastic tensor, is 6.4 GPa, and the order is followed to a fifth of it, 1.3 GPa. At 300 K, S1 takes over from S16 at 1.38/(1.021 × 6.2415) = 0.22 GPa. Moving their difference in volume by 0.104 either way makes that 0.20 to 0.24 GPa, and each meV per atom of error in their free energies moves it by 0.16 GPa. Allowing for a volume that is up to 0.104 Å³/atom smaller than calculated, S2 might overtake S16 below 0.22 GPa. Allowing for a volume that is up to 0.104 Å³/atom smaller than calculated, S2 might overtake S1 below 1.3 GPa.

### How far to trust it

The thermal terms are the learned potential's and harmonic, which is poor for a polymorph with soft modes, and nothing here measures their error. The volumes are static ones at rest, so thermal expansion is left out. Only polymorphs that were calculated in DFT are compared, so a denser one that is high at rest would be missed, and so would decomposition into other compounds. The first-order comparison has no U, whose effect on that order wasn't calculated.
